# The melt: density, structure, diffusion and viscosity: CsAlSnAs2, polymorph F1

The nominal charges in CsAlSnAs2 are Cs +1, Al +3, Sn +2 and As -3.

Classical molecular dynamics of the melt in a learned interatomic potential, with diffusion from mean squared displacements and viscosity from the Green–Kubo relation. A melt has no memory of a polymorph, so this holds for the composition. The box holds 320 atoms for 82 ps, so the melt cannot part into two liquids or lose a gas as a real one might, and diffusion in so small a box is somewhat too slow. The nuclei are classical, and the potential has no explicit electrons.

A box of 320 atoms was melted at 2269 K and drawn out into a cube. Copies were run at 1.05, 1.2 and 1.35 times 1500 K, from which a slab of polymorph F1 showed signs of melting beside its melt in the runs on the crystal. The melting point may lie well below that. Each settled for 12 ps and was measured for 20 ps at zero pressure, and then ran for 50 ps at its mean volume with a weak thermostat. The time step was 3 fs.

A run is left out if it swelled to over 2.5 times the volume of the crystal at rest, as when something boils off, or if its volume drifted steadily by over 6% from the first three tenths of the measured stretch to the last three. So is any run hotter than one that swelled.

| T (K) | Volume over the crystal's | Drift (%) | Kept |
| --- | --- | --- | --- |
| 1580 | 1.27 ± 0.02 | -2.4 | yes |
| 1800 | 1.29 ± 0.01 | 1.3 | yes |
| 2030 | 1.33 ± 0.02 | 0.7 | yes |

## Density and heat capacity

The enthalpy is measured from the crystal at rest, whose volume is 29.90 Å³ per atom. Errors are from five blocks, and are doubled, since a melt's blocks are correlated. The density is 1.66054 × 85.688/V, where 85.688 is the mean atomic mass.

| T set (K) | T found (K) | Enthalpy (meV/atom) | V (Å³/atom) | Density (g/cm³) |
| --- | --- | --- | --- | --- |
| 1580 | 1567 | 726.8 ± 12.6 | 37.93 ± 0.75 | 3.751 ± 0.074 |
| 1800 | 1788 | 826.2 ± 14.5 | 38.59 ± 0.37 | 3.687 ± 0.035 |
| 2030 | 2019 | 919.0 ± 13.4 | 39.92 ± 0.47 | 3.565 ± 0.042 |

A melt that is still settling, or boiling, shows a drift. These are successive tenths of each measured stretch, as the enthalpy and V.

| Tenth | 1580 K | 1800 K | 2030 K |
| --- | --- | --- | --- |
| 1 | 725.3, 38.02 | 809.9, 38.17 | 902.6, 38.59 |
| 2 | 717.1, 37.41 | 800.5, 38.33 | 911.5, 39.65 |
| 3 | 729.4, 38.87 | 823.5, 38.38 | 957.2, 40.40 |
| 4 | 724.3, 39.23 | 818.9, 38.32 | 922.5, 40.21 |
| 5 | 704.7, 38.30 | 819.3, 38.10 | 911.6, 40.22 |
| 6 | 715.3, 38.76 | 826.8, 38.89 | 931.9, 39.94 |
| 7 | 721.1, 37.18 | 848.7, 39.30 | 909.2, 40.67 |
| 8 | 733.1, 36.99 | 850.2, 39.29 | 894.9, 40.11 |
| 9 | 743.9, 37.36 | 833.8, 38.13 | 918.1, 40.22 |
| 10 | 753.3, 37.20 | 830.3, 38.98 | 930.7, 39.18 |

A straight line's slope is Σ (T − T̄) y / Σ (T − T̄)², with the temperatures found, and its error is from the points' errors or their scatter, whichever is larger. With y = ln V the expansion is 11.57/102169 = 113 ± 50 × 10⁻⁶/K, and with y the enthalpy the heat capacity is 43442/102169 = 0.4252 meV/K per atom, or 4.93 ± 0.47 k.

## Structure

g(r) is the density of one element's atoms at a distance r from another's, over their mean density. It was gathered in steps of 0.05 Å, and is printed in steps of 0.1 Å from the first that isn't empty.

At 1580 K:

| r (Å) | Al–Al | Al–As | Al–Sn | Al–Cs | As–As | As–Sn | As–Cs | Sn–Sn | Sn–Cs | Cs–Cs |
| --- | --- | --- | --- | --- | --- | --- | --- | --- | --- | --- |
| 2.05 | 0 | 0.05 | 0 | 0 | 0 | 0 | 0 | 0 | 0 | 0 |
| 2.15 | 0 | 0.55 | 0 | 0 | 0.08 | 0 | 0 | 0 | 0 | 0 |
| 2.25 | 0.02 | 3.17 | 0 | 0 | 0.32 | 0.03 | 0 | 0 | 0 | 0 |
| 2.35 | 0.11 | 6.73 | 0.04 | 0 | 0.90 | 0.26 | 0 | 0.01 | 0 | 0 |
| 2.45 | 0.45 | 8.57 | 0.23 | 0 | 1.25 | 1.16 | 0 | 0.04 | 0 | 0 |
| 2.55 | 0.89 | 7.61 | 0.60 | 0 | 1.09 | 2.42 | 0 | 0.15 | 0 | 0 |
| 2.65 | 1.57 | 5.18 | 1.01 | 0 | 0.76 | 3.42 | 0 | 0.73 | 0 | 0 |
| 2.75 | 2.08 | 3.28 | 1.38 | 0 | 0.46 | 3.55 | 0.01 | 1.68 | 0 | 0 |
| 2.85 | 2.62 | 1.93 | 1.55 | 0 | 0.32 | 2.77 | 0.03 | 2.67 | 0 | 0 |
| 2.95 | 2.87 | 1.17 | 1.69 | 0.01 | 0.26 | 2.15 | 0.13 | 3.13 | 0.02 | 0 |
| 3.05 | 3.18 | 0.83 | 1.56 | 0.03 | 0.28 | 1.61 | 0.35 | 3.04 | 0.06 | 0 |
| 3.15 | 2.95 | 0.70 | 1.47 | 0.06 | 0.33 | 1.19 | 0.73 | 2.59 | 0.12 | 0.03 |
| 3.25 | 2.71 | 0.61 | 1.44 | 0.16 | 0.41 | 0.97 | 1.09 | 2.39 | 0.25 | 0.11 |
| 3.35 | 2.47 | 0.60 | 1.50 | 0.26 | 0.52 | 0.87 | 1.63 | 2.01 | 0.55 | 0.15 |
| 3.45 | 2.30 | 0.56 | 1.51 | 0.40 | 0.70 | 0.78 | 2.01 | 1.70 | 0.81 | 0.37 |
| 3.55 | 2.15 | 0.61 | 1.44 | 0.56 | 0.91 | 0.79 | 2.01 | 1.64 | 1.13 | 0.52 |
| 3.65 | 2.18 | 0.64 | 1.33 | 0.73 | 1.13 | 0.72 | 2.08 | 1.55 | 1.37 | 0.68 |
| 3.75 | 1.77 | 0.66 | 1.30 | 0.89 | 1.43 | 0.80 | 2.10 | 1.13 | 1.54 | 0.78 |
| 3.85 | 1.82 | 0.70 | 1.27 | 1.06 | 1.63 | 0.79 | 1.84 | 1.32 | 1.60 | 0.94 |
| 3.95 | 1.72 | 0.74 | 1.20 | 1.09 | 1.89 | 0.84 | 1.75 | 1.10 | 1.63 | 1.01 |
| 4.05 | 1.55 | 0.78 | 1.18 | 1.19 | 2.00 | 0.86 | 1.51 | 1.05 | 1.65 | 1.16 |
| 4.15 | 1.39 | 0.80 | 1.10 | 1.16 | 2.01 | 0.89 | 1.35 | 1.12 | 1.53 | 1.11 |
| 4.25 | 1.34 | 0.84 | 1.08 | 1.11 | 1.93 | 0.91 | 1.22 | 0.96 | 1.55 | 1.38 |
| 4.35 | 1.35 | 0.84 | 1.00 | 1.19 | 1.82 | 0.91 | 1.16 | 0.92 | 1.40 | 1.41 |
| 4.45 | 1.17 | 0.86 | 0.93 | 1.12 | 1.62 | 0.93 | 1.03 | 0.95 | 1.36 | 1.35 |
| 4.55 | 1.14 | 0.90 | 0.89 | 1.11 | 1.43 | 0.93 | 0.96 | 0.88 | 1.34 | 1.31 |
| 4.65 | 1.12 | 0.89 | 0.89 | 1.08 | 1.23 | 0.93 | 0.92 | 0.96 | 1.18 | 1.34 |
| 4.75 | 0.98 | 0.94 | 0.84 | 1.08 | 1.05 | 0.90 | 0.84 | 0.84 | 1.14 | 1.36 |
| 4.85 | 1.00 | 0.94 | 0.86 | 1.10 | 0.87 | 0.88 | 0.80 | 0.86 | 1.09 | 1.26 |
| 4.95 | 0.90 | 0.97 | 0.80 | 1.06 | 0.78 | 0.87 | 0.77 | 0.88 | 1.04 | 1.26 |
| 5.05 | 0.83 | 1.01 | 0.82 | 1.03 | 0.71 | 0.87 | 0.76 | 0.88 | 0.99 | 1.29 |
| 5.15 | 0.80 | 1.03 | 0.81 | 1.03 | 0.68 | 0.84 | 0.74 | 0.87 | 0.96 | 1.25 |
| 5.25 | 0.84 | 1.06 | 0.83 | 1.09 | 0.67 | 0.85 | 0.76 | 0.87 | 0.93 | 1.18 |
| 5.35 | 0.80 | 1.04 | 0.83 | 1.12 | 0.68 | 0.87 | 0.79 | 0.89 | 0.96 | 1.11 |
| 5.45 | 0.76 | 1.05 | 0.85 | 1.18 | 0.71 | 0.85 | 0.77 | 0.86 | 0.92 | 1.10 |
| 5.55 | 0.79 | 1.07 | 0.85 | 1.21 | 0.73 | 0.87 | 0.84 | 0.93 | 0.93 | 1.03 |
| 5.65 | 0.83 | 1.08 | 0.85 | 1.27 | 0.75 | 0.93 | 0.84 | 0.91 | 0.92 | 1.07 |
| 5.75 | 0.83 | 1.10 | 0.86 | 1.27 | 0.82 | 0.97 | 0.92 | 0.88 | 0.97 | 0.96 |
| 5.85 | 0.86 | 1.10 | 0.88 | 1.31 | 0.82 | 0.94 | 0.91 | 0.99 | 1.04 | 0.96 |
| 5.95 | 0.92 | 1.07 | 0.88 | 1.31 | 0.86 | 0.98 | 0.98 | 0.98 | 1.07 | 0.89 |

At 1800 K:

| r (Å) | Al–Al | Al–As | Al–Sn | Al–Cs | As–As | As–Sn | As–Cs | Sn–Sn | Sn–Cs | Cs–Cs |
| --- | --- | --- | --- | --- | --- | --- | --- | --- | --- | --- |
| 2.05 | 0 | 0.06 | 0 | 0 | 0 | 0 | 0 | 0 | 0 | 0 |
| 2.15 | 0.01 | 0.74 | 0 | 0 | 0.09 | 0.01 | 0 | 0 | 0 | 0 |
| 2.25 | 0.07 | 2.98 | 0 | 0 | 0.47 | 0.02 | 0 | 0 | 0 | 0 |
| 2.35 | 0.21 | 6.24 | 0.06 | 0 | 1.04 | 0.30 | 0 | 0 | 0 | 0 |
| 2.45 | 0.78 | 7.61 | 0.32 | 0 | 1.34 | 1.16 | 0 | 0.02 | 0 | 0 |
| 2.55 | 1.15 | 6.64 | 0.78 | 0 | 1.26 | 2.35 | 0 | 0.25 | 0 | 0 |
| 2.65 | 1.83 | 4.68 | 1.42 | 0 | 0.95 | 3.19 | 0 | 0.75 | 0 | 0 |
| 2.75 | 2.26 | 3.14 | 1.62 | 0 | 0.65 | 3.22 | 0.01 | 1.40 | 0 | 0 |
| 2.85 | 2.38 | 2.07 | 1.98 | 0 | 0.46 | 2.78 | 0.05 | 2.33 | 0 | 0 |
| 2.95 | 2.82 | 1.34 | 1.81 | 0.02 | 0.44 | 2.27 | 0.18 | 2.63 | 0.02 | 0 |
| 3.05 | 2.62 | 1.05 | 1.86 | 0.06 | 0.38 | 1.63 | 0.45 | 2.69 | 0.05 | 0.03 |
| 3.15 | 2.56 | 0.79 | 1.72 | 0.11 | 0.38 | 1.36 | 0.81 | 2.39 | 0.15 | 0.06 |
| 3.25 | 2.32 | 0.75 | 1.62 | 0.22 | 0.44 | 1.03 | 1.20 | 2.15 | 0.39 | 0.15 |
| 3.35 | 2.20 | 0.70 | 1.56 | 0.33 | 0.60 | 0.92 | 1.71 | 2.05 | 0.58 | 0.27 |
| 3.45 | 1.92 | 0.70 | 1.44 | 0.47 | 0.74 | 0.84 | 1.88 | 1.69 | 0.89 | 0.44 |
| 3.55 | 1.86 | 0.72 | 1.44 | 0.64 | 0.87 | 0.82 | 1.94 | 1.61 | 1.15 | 0.60 |
| 3.65 | 1.73 | 0.66 | 1.27 | 0.75 | 1.06 | 0.80 | 1.96 | 1.36 | 1.44 | 0.80 |
| 3.75 | 1.64 | 0.71 | 1.21 | 0.92 | 1.27 | 0.84 | 1.92 | 1.32 | 1.52 | 0.80 |
| 3.85 | 1.51 | 0.72 | 1.22 | 1.04 | 1.45 | 0.80 | 1.71 | 1.16 | 1.49 | 1.04 |
| 3.95 | 1.44 | 0.77 | 1.23 | 1.16 | 1.64 | 0.88 | 1.60 | 1.21 | 1.53 | 1.12 |
| 4.05 | 1.36 | 0.84 | 1.07 | 1.19 | 1.70 | 0.87 | 1.52 | 1.09 | 1.59 | 1.16 |
| 4.15 | 1.28 | 0.79 | 1.08 | 1.16 | 1.75 | 0.88 | 1.37 | 0.96 | 1.51 | 1.09 |
| 4.25 | 1.15 | 0.81 | 0.94 | 1.19 | 1.66 | 0.98 | 1.24 | 1.01 | 1.44 | 1.25 |
| 4.35 | 1.14 | 0.86 | 1.00 | 1.20 | 1.57 | 0.93 | 1.10 | 1.02 | 1.37 | 1.31 |
| 4.45 | 1.16 | 0.86 | 0.88 | 1.12 | 1.54 | 0.95 | 1.06 | 0.91 | 1.30 | 1.25 |
| 4.55 | 0.98 | 0.90 | 0.92 | 1.14 | 1.38 | 0.90 | 1.02 | 0.89 | 1.22 | 1.33 |
| 4.65 | 0.98 | 0.88 | 0.89 | 1.14 | 1.22 | 0.87 | 0.92 | 0.87 | 1.19 | 1.26 |
| 4.75 | 0.94 | 0.92 | 0.90 | 1.09 | 1.05 | 0.88 | 0.85 | 0.93 | 1.13 | 1.29 |
| 4.85 | 0.91 | 0.95 | 0.91 | 1.14 | 0.93 | 0.91 | 0.87 | 0.87 | 1.01 | 1.28 |
| 4.95 | 0.91 | 0.90 | 0.87 | 1.09 | 0.83 | 0.90 | 0.79 | 0.87 | 1.03 | 1.29 |
| 5.05 | 0.85 | 0.96 | 0.91 | 1.08 | 0.79 | 0.88 | 0.82 | 0.89 | 0.99 | 1.10 |
| 5.15 | 0.85 | 0.95 | 0.85 | 1.13 | 0.77 | 0.92 | 0.83 | 0.92 | 0.93 | 1.14 |
| 5.25 | 0.81 | 0.96 | 0.90 | 1.10 | 0.76 | 0.90 | 0.80 | 0.89 | 0.98 | 1.10 |
| 5.35 | 0.79 | 0.96 | 0.84 | 1.15 | 0.76 | 0.88 | 0.81 | 0.98 | 1.01 | 1.08 |
| 5.45 | 0.85 | 0.97 | 0.86 | 1.21 | 0.76 | 0.88 | 0.82 | 0.90 | 0.95 | 1.16 |
| 5.55 | 0.80 | 0.99 | 0.87 | 1.18 | 0.79 | 0.91 | 0.87 | 0.99 | 0.98 | 0.99 |
| 5.65 | 0.79 | 1.00 | 0.84 | 1.32 | 0.81 | 0.93 | 0.88 | 0.89 | 0.97 | 0.98 |
| 5.75 | 0.78 | 1.02 | 0.87 | 1.29 | 0.85 | 0.92 | 0.94 | 0.94 | 1.02 | 0.95 |
| 5.85 | 0.80 | 1.03 | 0.90 | 1.32 | 0.86 | 0.96 | 0.93 | 0.93 | 1.08 | 0.89 |
| 5.95 | 0.81 | 1.02 | 0.90 | 1.28 | 0.86 | 0.96 | 0.97 | 0.93 | 1.03 | 0.95 |

At 2030 K:

| r (Å) | Al–Al | Al–As | Al–Sn | Al–Cs | As–As | As–Sn | As–Cs | Sn–Sn | Sn–Cs | Cs–Cs |
| --- | --- | --- | --- | --- | --- | --- | --- | --- | --- | --- |
| 2.05 | 0 | 0.08 | 0 | 0 | 0.02 | 0 | 0 | 0 | 0 | 0 |
| 2.15 | 0.03 | 0.82 | 0 | 0 | 0.20 | 0 | 0 | 0 | 0 | 0 |
| 2.25 | 0.08 | 3.07 | 0.01 | 0 | 0.62 | 0.06 | 0 | 0 | 0 | 0 |
| 2.35 | 0.41 | 5.71 | 0.11 | 0 | 1.33 | 0.44 | 0 | 0 | 0 | 0 |
| 2.45 | 0.90 | 6.78 | 0.42 | 0 | 1.60 | 1.26 | 0 | 0.04 | 0 | 0 |
| 2.55 | 1.68 | 5.82 | 0.99 | 0 | 1.37 | 2.32 | 0 | 0.21 | 0 | 0 |
| 2.65 | 2.29 | 4.52 | 1.57 | 0 | 1.04 | 3.16 | 0 | 0.80 | 0 | 0 |
| 2.75 | 2.43 | 3.09 | 2.07 | 0 | 0.81 | 3.18 | 0.01 | 1.76 | 0 | 0 |
| 2.85 | 2.70 | 2.19 | 2.05 | 0 | 0.57 | 2.62 | 0.08 | 2.14 | 0 | 0 |
| 2.95 | 2.79 | 1.54 | 2.11 | 0.02 | 0.48 | 2.17 | 0.21 | 2.52 | 0.01 | 0 |
| 3.05 | 2.54 | 1.15 | 1.85 | 0.06 | 0.49 | 1.69 | 0.50 | 2.54 | 0.07 | 0.03 |
| 3.15 | 2.59 | 0.90 | 1.77 | 0.12 | 0.50 | 1.29 | 0.83 | 2.42 | 0.19 | 0.05 |
| 3.25 | 2.42 | 0.82 | 1.63 | 0.24 | 0.57 | 1.20 | 1.23 | 2.14 | 0.39 | 0.15 |
| 3.35 | 2.13 | 0.77 | 1.51 | 0.37 | 0.65 | 1.06 | 1.56 | 1.98 | 0.62 | 0.24 |
| 3.45 | 2.11 | 0.79 | 1.45 | 0.49 | 0.74 | 0.95 | 1.83 | 1.80 | 0.91 | 0.45 |
| 3.55 | 1.88 | 0.74 | 1.32 | 0.65 | 0.88 | 0.83 | 1.91 | 1.59 | 1.08 | 0.61 |
| 3.65 | 1.69 | 0.81 | 1.33 | 0.86 | 0.97 | 0.91 | 1.90 | 1.42 | 1.23 | 0.78 |
| 3.75 | 1.67 | 0.78 | 1.24 | 0.90 | 1.16 | 0.88 | 1.86 | 1.17 | 1.34 | 0.91 |
| 3.85 | 1.52 | 0.80 | 1.17 | 0.99 | 1.28 | 0.86 | 1.72 | 1.16 | 1.52 | 0.99 |
| 3.95 | 1.48 | 0.84 | 1.07 | 1.11 | 1.41 | 0.88 | 1.60 | 1.14 | 1.47 | 1.07 |
| 4.05 | 1.39 | 0.86 | 1.13 | 1.07 | 1.49 | 0.91 | 1.48 | 1.15 | 1.52 | 1.22 |
| 4.15 | 1.31 | 0.88 | 1.10 | 1.14 | 1.52 | 0.90 | 1.34 | 1.10 | 1.51 | 1.13 |
| 4.25 | 1.29 | 0.87 | 1.01 | 1.14 | 1.55 | 0.95 | 1.21 | 1.02 | 1.40 | 1.24 |
| 4.35 | 1.20 | 0.90 | 0.98 | 1.11 | 1.49 | 0.98 | 1.16 | 0.95 | 1.39 | 1.24 |
| 4.45 | 1.14 | 0.90 | 0.99 | 1.11 | 1.40 | 0.96 | 1.06 | 0.97 | 1.22 | 1.26 |
| 4.55 | 1.08 | 0.93 | 0.97 | 1.08 | 1.32 | 0.98 | 0.97 | 0.98 | 1.22 | 1.19 |
| 4.65 | 1.13 | 0.91 | 0.96 | 1.08 | 1.15 | 0.98 | 0.95 | 0.97 | 1.13 | 1.21 |
| 4.75 | 1.00 | 0.97 | 0.96 | 1.03 | 1.04 | 0.97 | 0.87 | 0.99 | 1.09 | 1.24 |
| 4.85 | 0.98 | 0.94 | 0.92 | 1.10 | 0.99 | 0.94 | 0.85 | 0.91 | 1.09 | 1.24 |
| 4.95 | 0.99 | 0.93 | 0.95 | 1.07 | 0.90 | 0.93 | 0.85 | 0.96 | 1.01 | 1.18 |
| 5.05 | 0.95 | 0.96 | 0.93 | 1.06 | 0.82 | 0.90 | 0.85 | 0.87 | 1.00 | 1.12 |
| 5.15 | 0.94 | 0.95 | 0.95 | 1.03 | 0.81 | 0.92 | 0.83 | 0.85 | 0.96 | 1.15 |
| 5.25 | 0.95 | 0.98 | 0.97 | 1.07 | 0.78 | 0.93 | 0.86 | 0.97 | 0.97 | 1.07 |
| 5.35 | 0.94 | 0.99 | 0.94 | 1.11 | 0.81 | 0.88 | 0.86 | 0.92 | 0.94 | 1.05 |
| 5.45 | 0.93 | 1.00 | 0.96 | 1.15 | 0.81 | 0.92 | 0.87 | 0.96 | 0.96 | 1.09 |
| 5.55 | 0.91 | 0.97 | 0.93 | 1.20 | 0.81 | 0.95 | 0.89 | 0.95 | 0.94 | 1.01 |
| 5.65 | 0.89 | 1.01 | 0.94 | 1.17 | 0.85 | 0.92 | 0.90 | 0.97 | 0.98 | 1.05 |
| 5.75 | 0.94 | 1.00 | 0.92 | 1.21 | 0.90 | 0.96 | 0.93 | 1.00 | 1.04 | 1.02 |
| 5.85 | 0.88 | 0.98 | 0.93 | 1.28 | 0.90 | 0.97 | 0.94 | 1.00 | 0.99 | 1.01 |
| 5.95 | 0.96 | 1.00 | 0.94 | 1.20 | 0.93 | 0.96 | 0.99 | 0.98 | 1.00 | 1.05 |

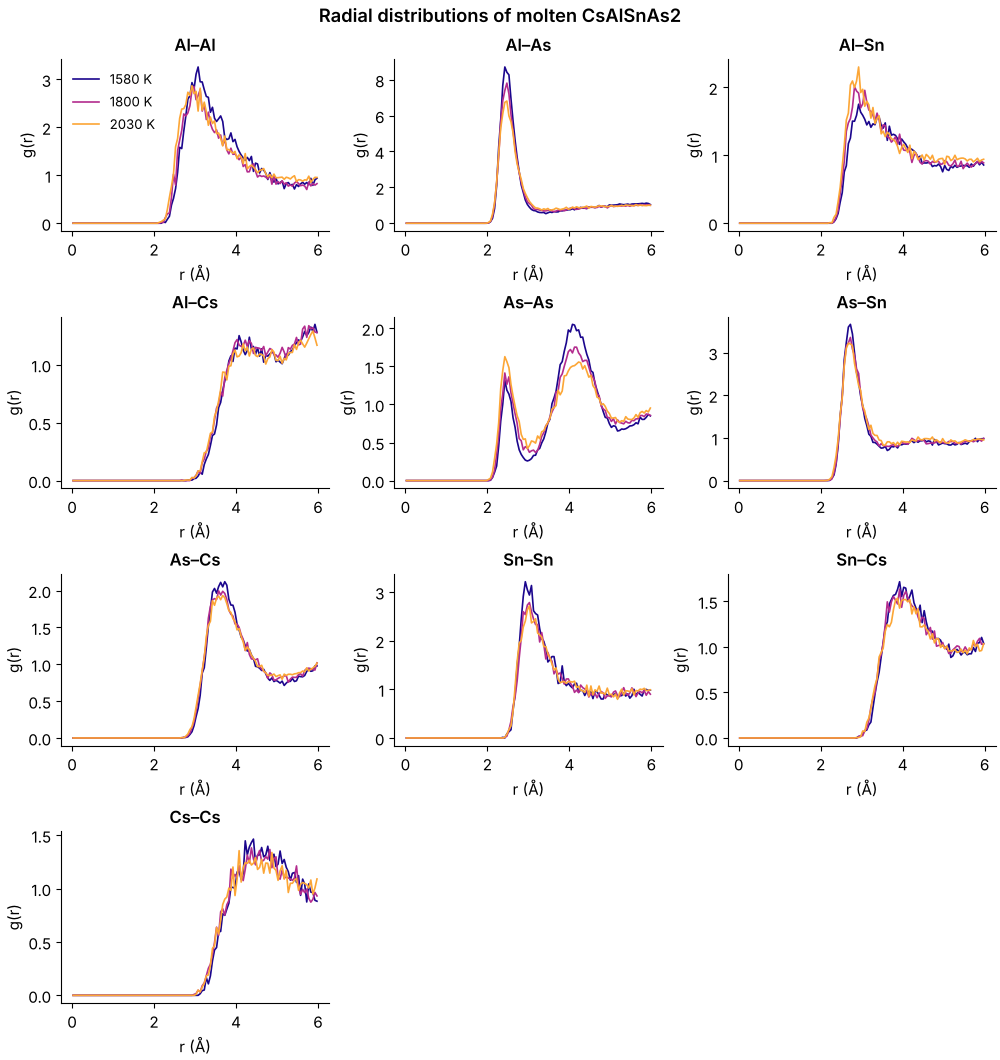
The radial distribution of each pair of elements in molten CsAlSnAs2, at 1580, 1800 and 2030 K.

The number of neighbours is the integral of 4πr²ρ g(r) out to the minimum after the first peak, on the finer steps. A peak under 0.8 doesn't count, and a pair is left out unless g(r), smoothed, then falls to under 1 and under 0.6 of the peak within the range gathered.

| T (K) | Pair | Peak (Å) | Height | Minimum (Å) | Of the second round the first | Of the first round the second |
| --- | --- | --- | --- | --- | --- | --- |
| 1580 | Al–Al | 3.08 | 3.3 | 5.45 | 4.62 | 4.62 |
| 1800 | Al–Al | 2.98 | 2.9 | 5.35 | 4.02 | 4.02 |
| 2030 | Al–Al | 2.93 | 2.9 | 5.25 | 3.98 | 3.98 |
| 1580 | Al–As | 2.43 | 8.7 | 3.45 | 3.64 | 1.82 |
| 1800 | Al–As | 2.48 | 7.8 | 3.65 | 3.67 | 1.84 |
| 2030 | Al–As | 2.48 | 6.8 | 3.55 | 3.36 | 1.68 |
| 1580 | Al–Sn | 2.93 | 1.8 | 5.10 | 2.87 | 2.87 |
| 1800 | Al–Sn | 2.83 | 2.0 | 5.15 | 3.01 | 3.01 |
| 2030 | Al–Sn | 2.93 | 2.3 | 4.85 | 2.58 | 2.58 |
| 1580 | As–As | 2.43 | 1.3 | 3.00 | 0.47 | 0.47 |
| 1800 | As–As | 2.43 | 1.4 | 3.15 | 0.64 | 0.64 |
| 2030 | As–As | 2.43 | 1.6 | 3.05 | 0.69 | 0.69 |
| 1580 | As–Sn | 2.73 | 3.7 | 3.65 | 1.24 | 2.48 |
| 1800 | As–Sn | 2.73 | 3.4 | 3.65 | 1.23 | 2.46 |
| 2030 | As–Sn | 2.68 | 3.2 | 3.85 | 1.37 | 2.74 |
| 1580 | As–Cs | 3.73 | 2.1 | 5.20 | 2.99 | 5.97 |
| 1800 | As–Cs | 3.58 | 2.0 | 5.30 | 3.09 | 6.18 |
| 2030 | As–Cs | 3.68 | 1.9 | 5.15 | 2.77 | 5.53 |
| 1580 | Sn–Sn | 2.93 | 3.2 | 4.85 | 2.92 | 2.92 |
| 1800 | Sn–Sn | 3.03 | 2.8 | 4.95 | 2.91 | 2.91 |
| 2030 | Sn–Sn | 3.03 | 2.7 | 5.15 | 3.15 | 3.15 |
| 1580 | Sn–Cs | 3.93 | 1.7 | 5.60 | 3.64 | 3.64 |

The same integral, out to about a covalent bond's length, shows bonds between elements that were given negative nominal charges, which those charges don't allow for. The crystal's are counted for as many atoms. All runs began from one melt, so any beyond the crystal's may have formed while that was made.

| T (K) | Pair | Within (Å) | Bonds in the box |
| --- | --- | --- | --- |
| crystal at rest | As–As | 2.70 | 0.0 |
| 1580 | As–As | 2.70 | 22.8 |
| 1800 | As–As | 2.70 | 26.2 |
| 2030 | As–As | 2.70 | 30.1 |

## Diffusion

The mean squared displacement of Al, in Å²:

| Time (ps) | 1580 K | 1800 K | 2030 K |
| --- | --- | --- | --- |
| 0.1 | 0.47 | 0.61 | 0.75 |
| 0.2 | 0.88 | 1.22 | 1.58 |
| 0.3 | 1.18 | 1.73 | 2.32 |
| 0.4 | 1.47 | 2.23 | 3.05 |
| 0.7 | 2.30 | 3.74 | 5.22 |
| 1.2 | 3.49 | 6.13 | 8.69 |
| 1.9 | 5.05 | 9.46 | 13.47 |
| 3.1 | 7.47 | 14.95 | 21.32 |
| 5.0 | 11.22 | 23.47 | 33.34 |
| 7.5 | 16.18 | 36.12 | 49.96 |
| 10.0 | 20.58 | 48.51 | 66.57 |
| 12.5 | 24.83 | 61.06 | 82.84 |
| 15.0 | 28.33 | 73.75 | 99.94 |
| 17.5 | 32.04 | 85.70 | 117.15 |
| 20.0 | 35.91 | 97.89 | 133.71 |

The mean squared displacement of As, in Å²:

| Time (ps) | 1580 K | 1800 K | 2030 K |
| --- | --- | --- | --- |
| 0.1 | 0.34 | 0.40 | 0.46 |
| 0.2 | 0.77 | 0.98 | 1.19 |
| 0.3 | 1.16 | 1.54 | 1.94 |
| 0.4 | 1.50 | 2.07 | 2.69 |
| 0.7 | 2.48 | 3.68 | 4.92 |
| 1.2 | 3.92 | 6.19 | 8.52 |
| 1.9 | 5.76 | 9.53 | 13.42 |
| 3.1 | 8.63 | 15.05 | 21.48 |
| 5.0 | 13.00 | 23.46 | 34.01 |
| 7.5 | 18.65 | 34.43 | 51.29 |
| 10.0 | 23.76 | 45.05 | 69.21 |
| 12.5 | 28.34 | 54.89 | 87.50 |
| 15.0 | 32.95 | 65.27 | 106.87 |
| 17.5 | 37.78 | 75.62 | 125.26 |
| 20.0 | 42.50 | 85.88 | 143.29 |

The mean squared displacement of Sn, in Å²:

| Time (ps) | 1580 K | 1800 K | 2030 K |
| --- | --- | --- | --- |
| 0.1 | 0.26 | 0.30 | 0.34 |
| 0.2 | 0.72 | 0.86 | 1.01 |
| 0.3 | 1.22 | 1.49 | 1.80 |
| 0.4 | 1.71 | 2.13 | 2.63 |
| 0.7 | 3.08 | 4.03 | 5.20 |
| 1.2 | 5.20 | 7.08 | 9.51 |
| 1.9 | 8.06 | 11.24 | 15.50 |
| 3.1 | 12.61 | 18.33 | 25.71 |
| 5.0 | 19.76 | 29.45 | 41.25 |
| 7.5 | 29.38 | 43.99 | 62.40 |
| 10.0 | 38.46 | 57.68 | 83.22 |
| 12.5 | 46.13 | 70.41 | 103.63 |
| 15.0 | 54.23 | 84.42 | 125.13 |
| 17.5 | 63.16 | 97.82 | 146.28 |
| 20.0 | 71.04 | 109.44 | 167.40 |

The mean squared displacement of Cs, in Å²:

| Time (ps) | 1580 K | 1800 K | 2030 K |
| --- | --- | --- | --- |
| 0.1 | 0.26 | 0.31 | 0.34 |
| 0.2 | 0.87 | 1.01 | 1.15 |
| 0.3 | 1.55 | 1.81 | 2.08 |
| 0.4 | 2.15 | 2.55 | 2.98 |
| 0.7 | 3.53 | 4.44 | 5.39 |
| 1.2 | 5.43 | 7.26 | 9.09 |
| 1.9 | 7.96 | 11.29 | 14.04 |
| 3.1 | 12.01 | 18.12 | 22.49 |
| 5.0 | 18.26 | 28.64 | 36.27 |
| 7.5 | 26.64 | 43.03 | 54.00 |
| 10.0 | 33.96 | 56.93 | 71.53 |
| 12.5 | 41.42 | 70.88 | 89.68 |
| 15.0 | 48.82 | 85.53 | 109.84 |
| 17.5 | 55.45 | 100.15 | 126.94 |
| 20.0 | 62.49 | 111.90 | 145.71 |

D is a sixth of the slope between a tenth and four tenths of the run, with an error from resampling the atoms. The table has it in 10⁻⁵ cm²/s, which is a tenth of an Å²/ps.

| Element | 1580 K | 1800 K | 2030 K |
| --- | --- | --- | --- |
| Al | 2.70 ± 0.20 | 8.26 ± 0.65 | 11.13 ± 0.80 |
| As | 3.23 ± 0.23 | 6.88 ± 0.35 | 12.19 ± 0.74 |
| Sn | 5.63 ± 0.42 | 8.89 ± 0.70 | 13.96 ± 0.98 |
| Cs | 4.87 ± 0.42 | 9.32 ± 0.67 | 12.17 ± 0.86 |

## Viscosity

The viscosity is V/kT times the integral of a shear stress's correlation with itself. Five independent shear stresses were followed, each in two halves of the run, and the error is the standard error of those ten. The table has the integral in mPa s against its upper limit.

| Limit (ps) | 1580 K | 1800 K | 2030 K |
| --- | --- | --- | --- |
| 0.2 | 0.91 ± 0.04 | 0.82 ± 0.05 | 0.67 ± 0.04 |
| 0.4 | 1.06 ± 0.05 | 0.94 ± 0.07 | 0.77 ± 0.07 |
| 0.6 | 1.13 ± 0.06 | 0.94 ± 0.08 | 0.76 ± 0.10 |
| 0.8 | 1.19 ± 0.07 | 0.95 ± 0.10 | 0.77 ± 0.12 |
| 1.0 | 1.26 ± 0.10 | 0.95 ± 0.11 | 0.72 ± 0.12 |
| 1.2 | 1.28 ± 0.12 | 0.92 ± 0.13 | 0.72 ± 0.12 |
| 1.4 | 1.29 ± 0.15 | 0.88 ± 0.14 | 0.73 ± 0.13 |
| 1.6 | 1.27 ± 0.17 | 0.82 ± 0.16 | 0.76 ± 0.14 |
| 1.8 | 1.26 ± 0.18 | 0.83 ± 0.16 | 0.78 ± 0.14 |
| 2.0 | 1.20 ± 0.19 | 0.82 ± 0.18 | 0.80 ± 0.15 |
| 2.2 | 1.12 ± 0.20 | 0.77 ± 0.18 | 0.89 ± 0.17 |
| 2.4 | 1.07 ± 0.21 | 0.74 ± 0.19 | 0.94 ± 0.17 |
| 2.6 | 1.01 ± 0.23 | 0.69 ± 0.20 | 0.97 ± 0.16 |
| 2.8 | 1.00 ± 0.23 | 0.71 ± 0.17 | 0.99 ± 0.18 |
| 3.0 | 0.95 ± 0.23 | 0.76 ± 0.14 | 1.06 ± 0.18 |
| 3.2 | 0.99 ± 0.24 | 0.80 ± 0.14 | 1.10 ± 0.18 |
| 3.4 | 1.04 ± 0.26 | 0.85 ± 0.15 | 1.12 ± 0.18 |
| 3.6 | 1.04 ± 0.26 | 0.85 ± 0.16 | 1.07 ± 0.19 |
| 3.8 | 1.04 ± 0.27 | 0.86 ± 0.17 | 1.05 ± 0.18 |
| 4.0 | 1.11 ± 0.29 | 0.83 ± 0.16 | 0.96 ± 0.18 |

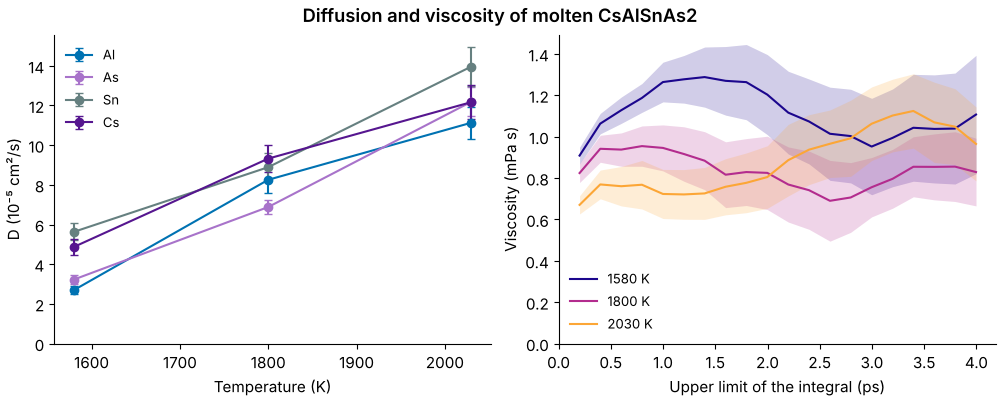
Each element's diffusion coefficient in molten CsAlSnAs2 against temperature (left), and the Green–Kubo integral of its shear stress with its standard error (right). Its noise grows with the limit, so a viscosity is read from the first stretch that rises by under 15%, if there is one, and leaves out any later drift.

Noise grows with the limit, so the value taken is the mean over the first stretch, from 0.6, 1, 1.4 or 2 ps to twice that, in which the integral rises by under 15%. Half that stretch's change is added to its error in quadrature. Failing such a stretch the last is used, and gives only a lower limit if the rise is larger than the error. At 1580 K it is 1.21 ± 0.11 mPa s, from 0.6 to 1.2 ps. At 1800 K it is 0.94 ± 0.11 mPa s, from 0.6 to 1.2 ps. At 2030 K it is 0.74 ± 0.11 mPa s, from 0.6 to 1.2 ps.
